# Isotope shifts of the vibrations: Ge2Bi3Sb3F32, polymorph F2

The nominal charges in Ge2Bi3Sb3F32 are Ge +4, Bi +3, Sb +5 and F -1.

The state of this polymorph that was run is F2-1.

The modes are from r²SCAN+rVV10, in our DFT code.

Changing an isotope changes the masses and leaves the force constants alone, so the shifts show which atoms each line belongs to. The dynamical matrix was built again from the force constants that were calculated for the vibrations at Γ, with each of the elements below in turn given another mass, and modes were paired by the overlap of their eigenvectors. A star marks a pair whose squared overlap is under 0.7, where the new mass mixes neighbouring modes and the shift means little. The masses are physical constants.

| Element | Usual mass (amu) | Substituted mass (amu) |
| --- | --- | --- |
| Ge | 72.630 | 75.921 |
| Sb | 121.760 | 122.904 |

| cm⁻¹ | Symmetry | Ge's share (%), and shift with ⁷⁶Ge (cm⁻¹) | Sb's share (%), and shift with ¹²³Sb (cm⁻¹) |
| --- | --- | --- | --- |
| 30.9 | A | 2, -0.01 | 20, -0.03 |
| 39.9 | A | 2, -0.01 | 29, -0.05 |
| 42.4 | A | 3, -0.03 | 12, -0.02 |
| 49.8 | A | 7, -0.08 | 25, -0.06 |
| 54.0 | A | 11, -0.13 | 13, -0.03 |
| 54.9 | A | 3, -0.04 | 22, -0.06 |
| 58.9 | A | 3, -0.04 | 14, -0.04 |
| 64.6 | A | 15, -0.22 | 21, -0.06 |
| 66.4 | A | 3, -0.04 | 11, -0.03 |
| 69.7 | A | 3, -0.05 | 20, -0.07 |
| 74.0 | A | 9, -0.16 | 23, -0.08 |
| 74.6 | A | 5, -0.07 | 17, -0.06 |
| 80.8 | A | 4, -0.08 | 16, -0.06 |
| 81.9 | A | 3, -0.06 | 4, -0.01 |
| 83.6 | A | 5, -0.10 | 7, -0.03 |
| 89.6 | A | 6, -0.11 | 11, -0.05 |
| 91.6 | A | 2, -0.05 | 11, -0.05 |
| 93.6 | A | 5, -0.10 | 10, -0.04 |
| 94.9 | A | 10, -0.21 | 5, -0.02 |
| 99.3 | A | 6, -0.14 | 6, -0.03 |
| 103.6 | A | 3, -0.06 | 18, -0.09 |
| 105.6 | A | 2, -0.04 | 15, -0.07 |
| 107.1 | A | 8, -0.18 | 12, -0.06 |
| 112.1 | A | 2, -0.05 | 9, -0.05 |
| 116.5 | A | 7, -0.18 | 7, -0.04 |
| 117.2 | A | 4, -0.11 | 5, -0.03 |
| 119.0 | A | 3, -0.08 | 9, -0.05 |
| 124.5 | A | 2, -0.05 | 6, -0.04 |
| 129.3 | A | 12, -0.34 | 9, -0.05 |
| 133.8 | A | 13, -0.39 | 4, -0.03 |
| 135.1 | A | 4, -0.12 | 7, -0.05 |
| 138.1 | A | 3, -0.08 | 2, -0.02 |
| 144.8 | A | 7, -0.22 | 3, -0.02 |
| 151.5 | A | 7, -0.23 | 2, -0.01 |
| 154.8 | A | 4, -0.14 | 1, -0.01 |
| 162.7 | A | 3, -0.10 | 1, -0.01 |
| 167.3 | A | 2, -0.08 | 2, -0.01 |
| 171.1 | A | 2, -0.08 | 2, -0.01 |
| 172.9 | A | 2, -0.08 | 2, -0.02 |
| 178.6 | A | 5, -0.20 | 1, -0.01 |
| 184.6 | A | 2, -0.07 | 1, -0.01 |
| 190.1 | A | 1, -0.03 | 1, -0.01 |
| 192.1 | A | 2, -0.11 | 3, -0.02 |
| 195.4 | A | 2, -0.10 | 0, 0.00 |
| 197.2 | A | 1, -0.05 | 1, -0.01 |
| 203.1 | A | 0, -0.01 | 2, -0.02 |
| 208.5 | A | 2, -0.10 | 1, -0.01 |
| 211.1 | A | 0, -0.01 | 3, -0.03 |
| 213.1 | A | 2, -0.09 | 1, -0.01 |
| 218.3 | A | 1, -0.05 | 6, -0.06 |
| 221.7 | A | 2, -0.12 | 2, -0.02 |
| 226.8 | A | 3, -0.17 | 1, -0.01 |
| 233.7 | A | 1, -0.06 | 4, -0.04 |
| 242.6 | A | 2, -0.12 | 2, -0.02 |
| 252.9 | A | 1, -0.04 | 16, -0.19 |
| 256.2 | A | 1, -0.03 | 15, -0.19 |
| 258.6 | A | 2, -0.10 | 18, -0.22 |
| 261.3 | A | 1, -0.04 | 17, -0.21 |
| 263.9 | A | 1, -0.04 | 8, -0.10 |
| 266.9 | A | 1, -0.07 | 8, -0.11 |
| 268.7 | A | 0, -0.03 | 11, -0.14 |
| 274.2 | A | 1, -0.08 | 5, -0.06 |
| 276.2 | A | 2, -0.11 | 11, -0.15 |
| 280.4 | A | 1, -0.07 | 10, -0.13 |
| 288.2 | A | 3, -0.20 | 4, -0.05 |
| 288.7 | A | 0, -0.03 | 13, -0.18 |
| 289.9 | A | 1, -0.10 | 10, -0.13 |
| 292.0 | A | 1, -0.09 | 5, -0.07 |
| 297.7 | A | 2, -0.12 | 6, -0.09 |
| 300.6 | A | 2, -0.13 | 10, -0.15 |
| 304.8 | A | 2, -0.14 | 7, -0.10 |
| 306.6 | A | 6, -0.41 | 3, -0.04 |
| 307.8 | A | 3, -0.21 | 6, -0.09 |
| 311.0 | A | 3, -0.24 | 7, -0.09 |
| 313.2 | A | 6, -0.45 | 3, -0.05 |
| 318.4 | A | 5, -0.41 | 5, -0.08 |
| 324.1 | A | 20, -1.40 | 1, -0.01 |
| 328.8 | A | 24, -1.79 | 1, -0.01 |
| 331.5 | A | 14, -1.03 | 2, -0.04 |
| 338.5 | A | 22, -1.51 | 1, -0.01 |
| 350.6 | A | 12, -0.98 | 1, -0.01 |
| 356.2 | A | 29, -2.23 | 0, -0.01 |
| 367.7 | A | 15, -1.38 | 0, 0.00 |
| 368.3 | A | 14, -0.92 | 0, 0.00 |
| 383.5 | A | 9, -0.73 | 0, 0.00 |
| 404.9 | A | 4, -0.38 | 0, 0.00 |
| 436.4 | A | 2, -0.18 | 1, -0.01 |
| 451.3 | A | 2, -0.19 | 0, 0.00 |
| 462.6 | A | 1, -0.13 | 1, -0.02 |
| 483.9 | A | 2, -0.16 | 0, 0.00 |
| 488.1 | A | 1, -0.10 | 1, -0.01 |
| 503.2 | A | 0, -0.04 | 3, -0.07 |
| 511.5 | A | 0, -0.02 | 2, -0.04 |
| 523.1 | A | 10, -1.15 | 1, -0.04 |
| 527.0 | A | 6, -0.73 | 2, -0.05 |
| 533.4 | A | 1, -0.36* | 5, -0.12 |
| 534.8 | A | 13, -1.11* | 2, -0.05 |
| 546.2 | A | 12, -1.50 | 2, -0.06 |
| 549.6 | A | 4, -0.47 | 4, -0.11 |
| 559.2 | A | 17, -1.92 | 2, -0.06 |
| 570.2 | A | 12, -1.50 | 8, -0.21 |
| 587.6 | A | 1, -0.16 | 12, -0.34 |
| 590.4 | A | 1, -0.11 | 17, -0.45 |
| 601.3 | A | 5, -0.59 | 8, -0.22 |
| 603.6 | A | 0, -0.03 | 8, -0.23 |
| 610.6 | A | 1, -0.15 | 6, -0.18 |
| 616.5 | A | 5, -0.60 | 5, -0.14 |
| 620.9 | A | 1, -0.18 | 0, 0.00 |
| 631.7 | A | 2, -0.26 | 1, -0.04 |
| 658.2 | A | 24, -3.46 | 1, -0.02 |
| 690.3 | A | 0, -0.03 | 14, -0.46 |
| 692.4 | A | 0, -0.05 | 14, -0.45 |
| 698.0 | A | 0, -0.04 | 16, -0.51 |
| 699.8 | A | 0, -0.01 | 17, -0.54 |
| 705.8 | A | 0, -0.02 | 18, -0.58 |
| 712.3 | A | 0, -0.03 | 18, -0.58 |
| 736.1 | A | 21, -3.26 | 1, -0.03 |

For a small change of mass, or a mode that the element dominates, and unless the mode mixes with a near one of its own symmetry, a shift is close to ω[√(1 − s(1 − m/m′)) − 1], where m and m′ are the two masses and s is the element's share of the kinetic energy. That is exact for a diatomic molecule, and for any mode to first order in the change of mass. For the mode at 658 cm⁻¹ (A) with ⁷⁶Ge that is 658.2 × [√(1 − 0.244 × 0.0434) − 1] = -3.49 cm⁻¹, against -3.46 from the whole matrix. The shifts are harmonic, and leave out the change of volume and the disorder of a mixture of isotopes.

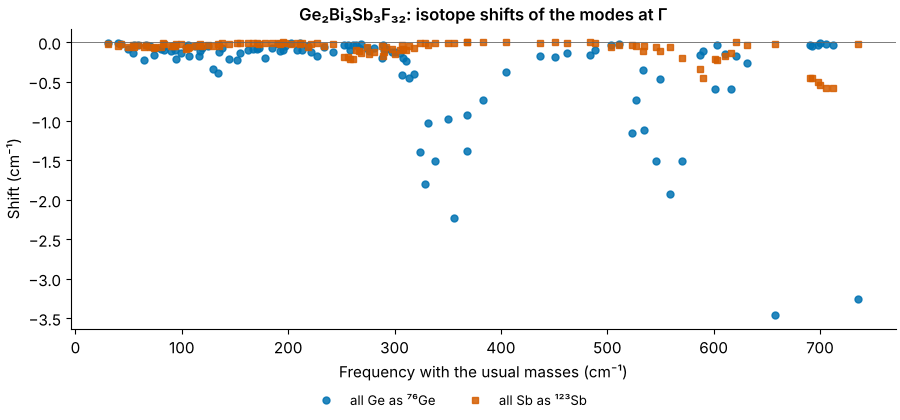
How far each real mode at Γ of polymorph F2 of Ge2Bi3Sb3F32 moves when all atoms of one element are given another isotope's mass.
